# Thermoelectric transport: KLuBr4, polymorph S2

The bands are VASP's, in r²SCAN, with a Hubbard U where the polymorph has one.

The nominal charges in KLuBr4 are K +1, Lu +3 and Br -1.

## Thermoelectric transport in KLuBr4 (S2)

The values are those of state S2, which stands for the polymorph. The bands, and any rates of scattering, are those of the calculation of the carriers.

### From the bands alone

The Seebeck coefficient S is the mean entropy that a carrier takes with it, over its charge. It depends on how the time between collisions changes with energy, and not on its size, so with few carriers, all of one kind, the bands nearly settle it. Rigid bands are filled to each doping. Two simple models show how much it hangs on the scattering: one time for all carriers, and a rate in proportion to the density of states, as sound waves give. σ/τ is the conductivity for each second of that one time. A mean S is tr(σS)/tr σ, in which each direction counts by its conductivity, so off-diagonal terms can put it outside the three entries shown. The second model's rate can turn the sign of S, which is that model's doing and no prediction. Where heat excites about as many carriers as the doping gives, electrons and holes cancel in S, which then hangs on the gap and on the ratio of their times.

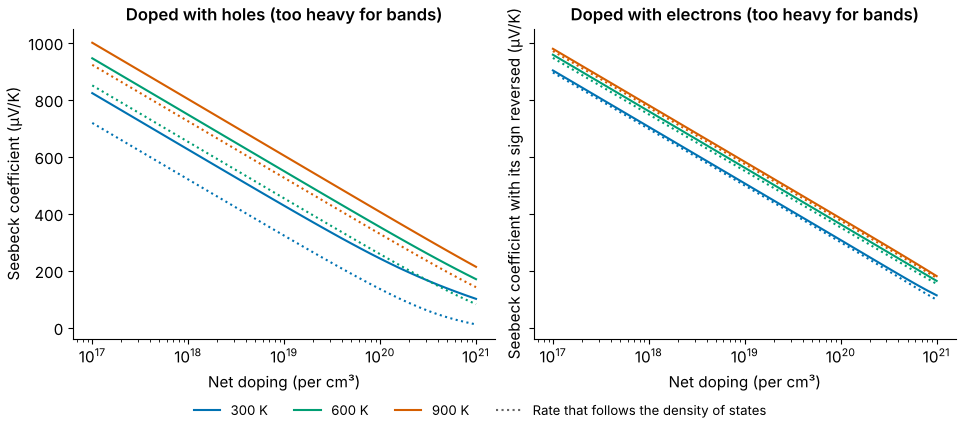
The Seebeck coefficient of KLuBr4 (S2) from its bands alone, for grains side by side. Solid lines give every carrier the same time between collisions, and dotted ones a rate of scattering in proportion to the density of states. Where the carriers are too heavy for bands, the values are only formal.

With holes, which are too heavy for band transport, so that these are formal values, BoltzTraP2's sums give the following, with S in μV/K:

| T (K) | Net doping per cm³ | Fermi level into the band (eV) | S xx | S yy | S zz | Mean S | Mean S in the second model | σ/τ (S/(m s)) |
| --- | --- | --- | --- | --- | --- | --- | --- | --- |
| 300 | 10¹⁷ | −0.186 | +831 | +814 | +836 | +823 | +718 | 6.40×10¹⁴ |
| 300 | 3×10¹⁷ | −0.158 | +737 | +719 | +741 | +728 | +624 | 1.92×10¹⁵ |
| 300 | 10¹⁸ | −0.127 | +633 | +615 | +638 | +625 | +520 | 6.39×10¹⁵ |
| 300 | 3×10¹⁸ | −0.098 | +539 | +521 | +543 | +530 | +426 | 1.91×10¹⁶ |
| 300 | 10¹⁹ | −0.067 | +437 | +418 | +441 | +428 | +323 | 6.31×10¹⁶ |
| 300 | 3×10¹⁹ | −0.038 | +346 | +327 | +349 | +336 | +231 | 1.84×10¹⁷ |
| 300 | 10²⁰ | −0.004 | +254 | +233 | +253 | +242 | +135 | 5.67×10¹⁷ |
| 300 | 3×10²⁰ | +0.030 | +183 | +158 | +176 | +168 | +62 | 1.44×10¹⁸ |
| 300 | 10²¹ | +0.077 | +120 | +94 | +100 | +101 | +11 | 3.47×10¹⁸ |
| 600 | 10¹⁷ | −0.458 | +966 | +928 | +960 | +945 | +850 | 2.95×10¹⁴ |
| 600 | 3×10¹⁷ | −0.401 | +872 | +833 | +865 | +851 | +755 | 8.84×10¹⁴ |
| 600 | 10¹⁸ | −0.339 | +769 | +730 | +762 | +747 | +652 | 2.95×10¹⁵ |
| 600 | 3×10¹⁸ | −0.282 | +674 | +635 | +667 | +652 | +557 | 8.84×10¹⁵ |
| 600 | 10¹⁹ | −0.220 | +570 | +532 | +563 | +549 | +454 | 2.94×10¹⁶ |
| 600 | 3×10¹⁹ | −0.163 | +476 | +437 | +469 | +455 | +359 | 8.76×10¹⁶ |
| 600 | 10²⁰ | −0.099 | +374 | +335 | +367 | +353 | +258 | 2.86×10¹⁷ |
| 600 | 3×10²⁰ | −0.040 | +284 | +244 | +277 | +262 | +169 | 8.10×10¹⁷ |
| 600 | 10²¹ | +0.031 | +192 | +149 | +186 | +170 | +82 | 2.29×10¹⁸ |
| 900 | 10¹⁷ | −0.752 | +1018 | +978 | +1018 | +1000 | +922 | 1.90×10¹⁴ |
| 900 | 3×10¹⁷ | −0.667 | +923 | +884 | +923 | +905 | +828 | 5.71×10¹⁴ |
| 900 | 10¹⁸ | −0.574 | +820 | +780 | +820 | +802 | +724 | 1.90×10¹⁵ |
| 900 | 3×10¹⁸ | −0.489 | +725 | +686 | +725 | +707 | +629 | 5.71×10¹⁵ |
| 900 | 10¹⁹ | −0.395 | +621 | +582 | +621 | +603 | +526 | 1.90×10¹⁶ |
| 900 | 3×10¹⁹ | −0.310 | +527 | +487 | +527 | +509 | +431 | 5.69×10¹⁶ |
| 900 | 10²⁰ | −0.216 | +423 | +384 | +424 | +406 | +328 | 1.88×10¹⁷ |
| 900 | 3×10²⁰ | −0.128 | +330 | +290 | +331 | +313 | +236 | 5.47×10¹⁷ |
| 900 | 10²¹ | −0.028 | +230 | +190 | +232 | +213 | +142 | 1.66×10¹⁸ |

With four different tenths of the k-points left out of the fit, the mean S at 300 K and 10¹⁹ holes per cm³ is +429.9, +426.1, +427.3 and +428.9.

With electrons, which are too heavy for band transport, so that these are formal values, BoltzTraP2's sums give the following, with S in μV/K:

| T (K) | Net doping per cm³ | Fermi level into the band (eV) | S xx | S yy | S zz | Mean S | Mean S in the second model | σ/τ (S/(m s)) |
| --- | --- | --- | --- | --- | --- | --- | --- | --- |
| 300 | 10¹⁷ | −0.220 | −870 | −908 | −927 | −903 | −895 | 7.66×10¹⁴ |
| 300 | 3×10¹⁷ | −0.192 | −775 | −814 | −832 | −808 | −801 | 2.30×10¹⁵ |
| 300 | 10¹⁸ | −0.161 | −671 | −710 | −729 | −704 | −697 | 7.66×10¹⁵ |
| 300 | 3×10¹⁸ | −0.132 | −577 | −616 | −634 | −610 | −602 | 2.30×10¹⁶ |
| 300 | 10¹⁹ | −0.101 | −473 | −512 | −531 | −506 | −499 | 7.66×10¹⁶ |
| 300 | 3×10¹⁹ | −0.072 | −377 | −417 | −437 | −411 | −404 | 2.30×10¹⁷ |
| 300 | 10²⁰ | −0.039 | −271 | −313 | −335 | −307 | −299 | 7.66×10¹⁷ |
| 300 | 3×10²⁰ | −0.005 | −170 | −219 | −247 | −212 | −203 | 2.29×10¹⁸ |
| 300 | 10²¹ | +0.048 | −47 | −121 | −169 | −113 | −98 | 7.39×10¹⁸ |
| 600 | 10¹⁷ | −0.479 | −898 | −964 | −1011 | −958 | −947 | 7.02×10¹⁴ |
| 600 | 3×10¹⁷ | −0.422 | −804 | −870 | −917 | −863 | −852 | 2.10×10¹⁵ |
| 600 | 10¹⁸ | −0.359 | −700 | −766 | −814 | −759 | −748 | 7.01×10¹⁵ |
| 600 | 3×10¹⁸ | −0.303 | −605 | −671 | −719 | −665 | −654 | 2.10×10¹⁶ |
| 600 | 10¹⁹ | −0.240 | −502 | −568 | −616 | −561 | −550 | 7.01×10¹⁶ |
| 600 | 3×10¹⁹ | −0.183 | −407 | −473 | −521 | −466 | −455 | 2.10×10¹⁷ |
| 600 | 10²⁰ | −0.119 | −302 | −369 | −417 | −362 | −351 | 6.98×10¹⁷ |
| 600 | 3×10²⁰ | −0.057 | −205 | −274 | −323 | −268 | −256 | 2.08×10¹⁸ |
| 600 | 10²¹ | +0.023 | −94 | −169 | −219 | −164 | −153 | 6.66×10¹⁸ |
| 900 | 10¹⁷ | −0.752 | −926 | −983 | −1046 | −979 | −971 | 6.14×10¹⁴ |
| 900 | 3×10¹⁷ | −0.667 | −832 | −888 | −953 | −884 | −876 | 1.84×10¹⁵ |
| 900 | 10¹⁸ | −0.574 | −728 | −784 | −850 | −780 | −772 | 6.14×10¹⁵ |
| 900 | 3×10¹⁸ | −0.488 | −634 | −690 | −755 | −686 | −678 | 1.84×10¹⁶ |
| 900 | 10¹⁹ | −0.395 | −530 | −586 | −652 | −582 | −574 | 6.14×10¹⁶ |
| 900 | 3×10¹⁹ | −0.309 | −435 | −491 | −557 | −487 | −479 | 1.84×10¹⁷ |
| 900 | 10²⁰ | −0.214 | −331 | −387 | −453 | −383 | −375 | 6.11×10¹⁷ |
| 900 | 3×10²⁰ | −0.125 | −235 | −291 | −358 | −288 | −280 | 1.81×10¹⁸ |
| 900 | 10²¹ | −0.015 | −129 | −184 | −254 | −181 | −174 | 5.76×10¹⁸ |

With four different tenths of the k-points left out of the fit, the mean S at 300 K and 10¹⁹ electrons per cm³ is −505.3, −505.9, −505.9 and −505.5.

### Limits

The error bar on a Seebeck coefficient from the bands alone is its largest change when a tenth of the k-points is left out of the fit. That covers the sampling alone, and not the functional or the model. Two of the holes' bands meet within 0.1 eV of the edge. The series rounds such a crossing, which can move the mass by more than its error bar. Two of the electrons' bands meet within 0.1 eV of the edge. The series rounds such a crossing, which can move the mass by more than its error bar. Spin–orbit coupling is left out of S2, though heavy elements make up much of a band edge in the run that relaxed the cell, so that side's mass is uncertain. No power factor is given for holes. The holes' conductivity mass is over 3 electron masses, so they would go only about an atomic spacing between collisions, and band transport doesn't describe them. No power factor is given for electrons. The electrons' conductivity mass is over 3 electron masses, so they would go only about an atomic spacing between collisions, and band transport doesn't describe them. The holes are so heavy that they may hop, and the Seebeck coefficient of a band then doesn't apply. The electrons are so heavy that they may hop, and the Seebeck coefficient of a band then doesn't apply. The bands are taken as rigid, and as they are at 0 K. Whether the crystal can be doped so far, or survives these temperatures, isn't decided here.
